# The vibrations of La4Pr3Mo4O24

The nominal charges in La4Pr3Mo4O24 are La +3, Pr +4, Mo +6 and O -2. These are the harmonic vibrations of its low states, in a learned interatomic potential.

## S1, at 0.0 meV/atom

Harmonic phonons, in a supercell of 70 atoms: the mean frequency is 10.28 THz and the highest 28.05 THz.
This small supercell only interpolates most wave vectors, so imaginary modes in it are weak evidence of instability. They came out at q = (0, 0.5, 0), 1.27i THz (its cell is too large to follow); q = (0.5, 0, 0), 0.77i THz (its cell is too large to follow); q = (0.5, 0, 0.5), 0.66i THz (its cell is too large to follow); q = (0, 0, 0.5), 0.59i THz (its cell is too large to follow).
On the mesh, 0.4% of the modes came out below 0.3i THz. Imaginary modes count as real in what follows.
The zero-point energy is 63.8 meV/atom. The vibrational free energy is 30.5 meV/atom at 300 K and -195.5 at 900 K, with entropies of 2.68 and 5.63 k per atom.

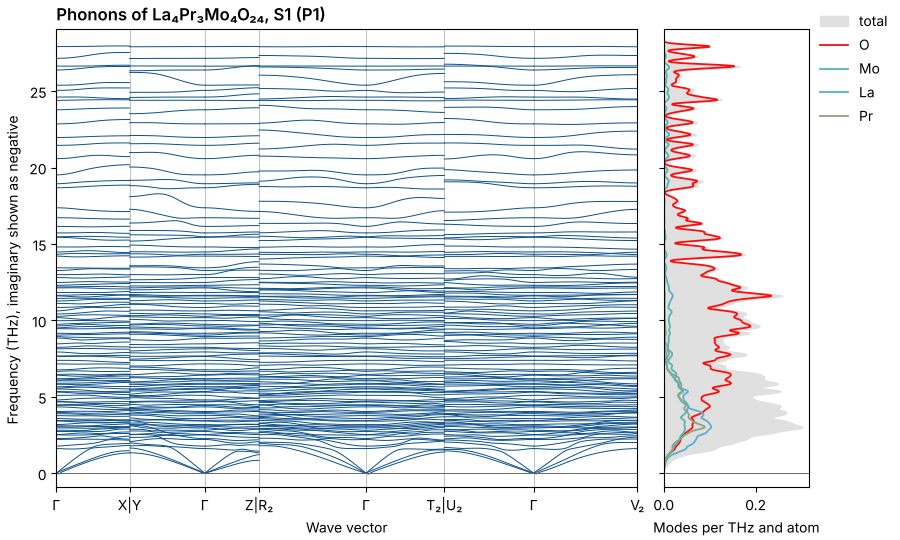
The phonon dispersion of S1, the lowest state, and its density of states by element, from finite displacements in a supercell of 1120 atoms in the learned potential, with no splitting of longitudinal and transverse optical modes at Γ. No branch is imaginary by more than 0.1i THz. The search's smaller supercell had given 1.27i THz at q = (0, 0.5, 0), which this one doesn't bear out. The top tenth of the frequency range, which ends near 28.0 THz, is 91% O by kinetic energy, and the lowest 15% of the modes are 38% La, 23% Pr, 21% O and 18% Mo.

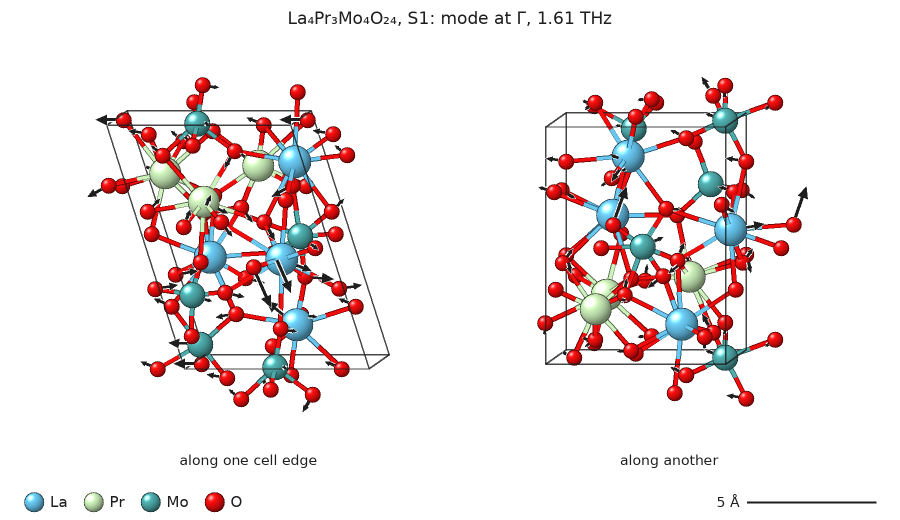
The lowest optical mode at Γ, in S1: 1.61 THz (54 cm⁻¹). By kinetic energy it is 49% La, 23% O and 20% Mo. The arrows give the atoms' displacements, much enlarged and seen along two edges of the cell. Those under 15% of the largest are left out.

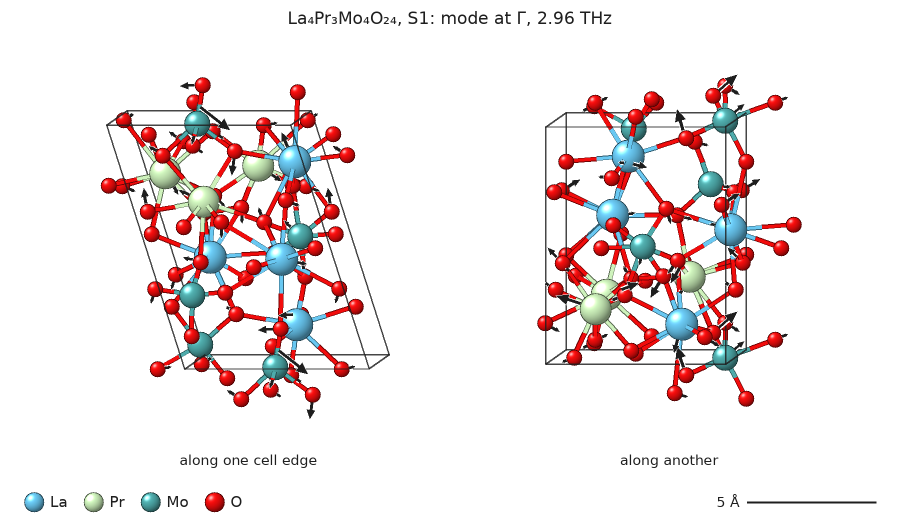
The mode at Γ in which Pr carries most of the motion, in S1: 2.96 THz (99 cm⁻¹). By kinetic energy it is 52% Pr, 19% O and 19% La. The arrows give the atoms' displacements, much enlarged and seen along two edges of the cell. Those under 15% of the largest are left out.

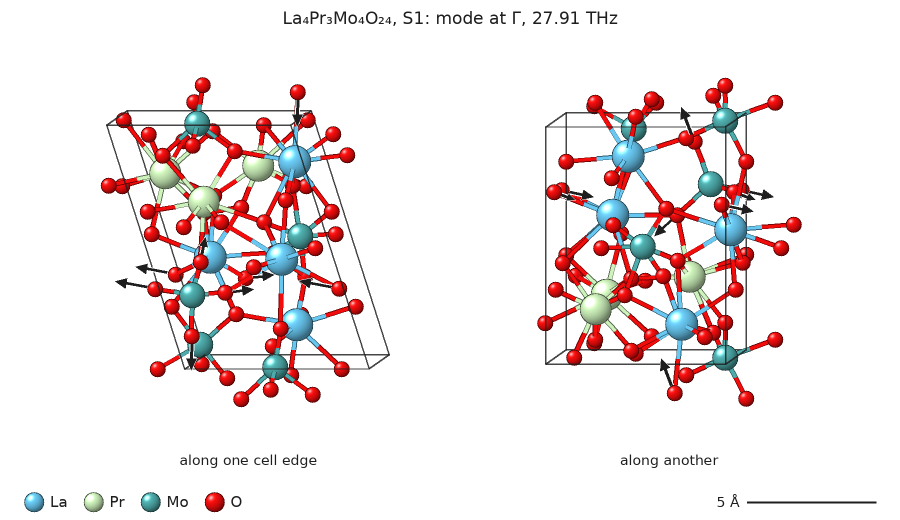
The highest mode at Γ, in S1: 27.91 THz (931 cm⁻¹). By kinetic energy it is 99% O. The arrows give the atoms' displacements, much enlarged and seen along two edges of the cell. Those under 15% of the largest are left out.

## S21, at +5.2 meV/atom

Harmonic phonons, in a supercell of 70 atoms: the mean frequency is 10.35 THz and the highest 29.83 THz.
This small supercell only interpolates most wave vectors, so imaginary modes in it are weak evidence of instability. They came out at q = (0, 0.5, 0.5), 0.91i THz (its cell is too large to follow); q = (0.5, 0.5, 0), 0.54i THz (its cell is too large to follow); q = (0, 0, 0.5), 0.36i THz (its cell is too large to follow).
On the mesh, 0.3% of the modes came out below 0.3i THz. Imaginary modes count as real in what follows.
The zero-point energy is 64.2 meV/atom. The vibrational free energy is 30.5 meV/atom at 300 K and -196.1 at 900 K, with entropies of 2.69 and 5.64 k per atom.

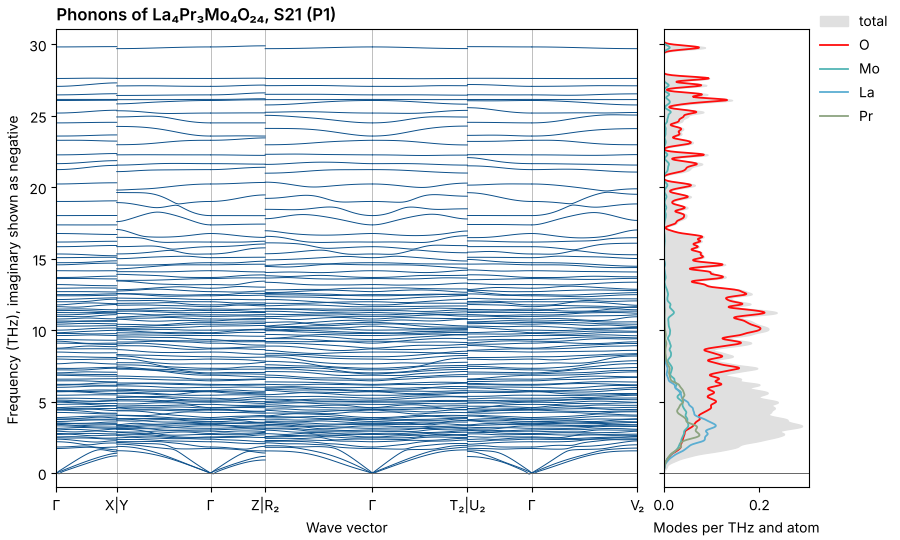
The phonon dispersion of S21, at +5.2 meV/atom, and its density of states by element, from finite displacements in a supercell of 560 atoms in the learned potential, with no splitting of longitudinal and transverse optical modes at Γ. No branch is imaginary by more than 0.1i THz. The search's smaller supercell had given 0.91i THz at q = (0, 0.5, 0.5), which this one doesn't bear out. The top tenth of the frequency range, which ends near 29.9 THz, is 91% O by kinetic energy, and the lowest 15% of the modes are 37% La, 25% Pr, 20% O and 18% Mo.
